# The electronic properties of each polymorph of Li20Zr2Ti

Li20Zr2Ti is treated as an alloy, with no charges. A search with a learned interatomic potential found its low states, of which a few were chosen to stand for the rest. The states were relaxed in DFT (VASP 6.6.1, r²SCAN+rVV10, PAW, a cutoff of 600 eV, no spin-orbit coupling and no U), keeping their symmetry. They were picked by the potential's energies, as the lowest states of the close polymorphs and of some unlike ones, with samples of the orderings, so some low states are left out. The relaxations used a coarser k-mesh than the final energies and bands. A structure is given by its space group, its conventional cell in Å and degrees, and one atom of each site, with its Wyckoff position and fractional coordinates. Wave vectors and meshes refer to the primitive cell that was calculated, which isn't always the one printed. An atom's neighbours are those within 1.2 times the distance of its nearest, with each distance scaled by the two atoms' covalent radii, and any within the sum of those radii.

The states, with their space group (at a looser tolerance than in the listed structures), their energy in meV per atom above the lowest in DFT and in the learned potential, their volume in Å³/atom, and their r²SCAN+rVV10 gap in eV:
F1-1 (one ordering of polymorph F1), P1: 0.0, 0.0, 20.73, metal
F2-1 (one ordering of polymorph F2), P1: +4.5, +1.4, 20.68, metal
F3-1 (one ordering of polymorph F3), P1: +6.4, +4.2, 20.75, metal
S5 (an ordered state), P1: +6.9, +4.3, 20.84, metal
S7 (an ordered state), Cm: +7.2, +4.9, 20.70, metal
S6 (an ordered state), P1: +7.5, +4.8, 20.86, metal
S14 (an ordered state), P1: +8.5, +5.4, 20.88, metal
S10 (an ordered state), P1: +8.7, +5.2, 20.85, metal, not fully relaxed
S9 (an ordered state), P1: +9.3, +5.1, 20.63, metal
F1-3 (an ordering of polymorph F1), P1: +10.4, +6.5, 20.60, metal
F3-4 (an ordering of polymorph F3), P1: +10.7, +7.8, 20.93, metal, not fully relaxed
S98 (an ordered state), Pm: +10.8, +8.9, 20.66, metal
S16 (an ordered state), P1: +11.6, +5.7, 20.76, metal
S79 (an ordered state), P1: +11.7, +8.2, 21.01, metal
S11 (an ordered state), P1: +11.8, +5.2, 20.90, metal, not fully relaxed
F2-4 (an ordering of polymorph F2), P1: +12.1, +6.1, 20.73, metal
S43 (an ordered state), P1: +14.3, +6.8, 20.45, metal, not fully relaxed
S46 (an ordered state), P1: +14.6, +7.0, 20.77, metal
F3-9 (an ordering of polymorph F3), P1: +16.3, +10.5, 20.70, metal
F1-SQS (a special quasirandom structure of polymorph F1), P1: +18.7, +12.4, 20.72, metal, not fully relaxed

The polymorphs in DFT, with the static energy of the lowest state calculated for each, in meV per atom above the lowest of all and then against the competing mixture:
F1: 0.0, +23.3
F2: +4.5, +27.7
F3: +6.4, +29.7
S5: +6.9, +30.1
S7: +7.2, +30.4
S6: +7.5, +30.7
S14: +8.5, +31.8
S10: +8.7, +32.0
S9: +9.3, +32.5
S98: +10.8, +34.1
S16: +11.6, +34.9
S79: +11.7, +35.0
S11: +11.8, +35.0
S43: +14.3, +37.6
S46: +14.6, +37.9
Of the potential's leading polymorphs, S24 has no DFT result.
In static DFT Li20Zr2Ti lies 23.3 meV/atom above Zr, Li and Ti, which are DFT's lowest mixture of the solids that the potential put in a mixture at any temperature. With the potential's free energies shifted by DFT, the lowest polymorph with DFT and its free energy above the products in meV per atom are F1 at +23.5 at 100 K, F1 at +24.4 at 300 K, F1 at +25.6 at 450 K, F1 at +26.9 at 600 K and S98 at +29.5 at 900 K. On that basis, at 100, 300, 450, 600 and 900 K Li20Zr2Ti is unstable, and would split into Li, Ti and Zr.

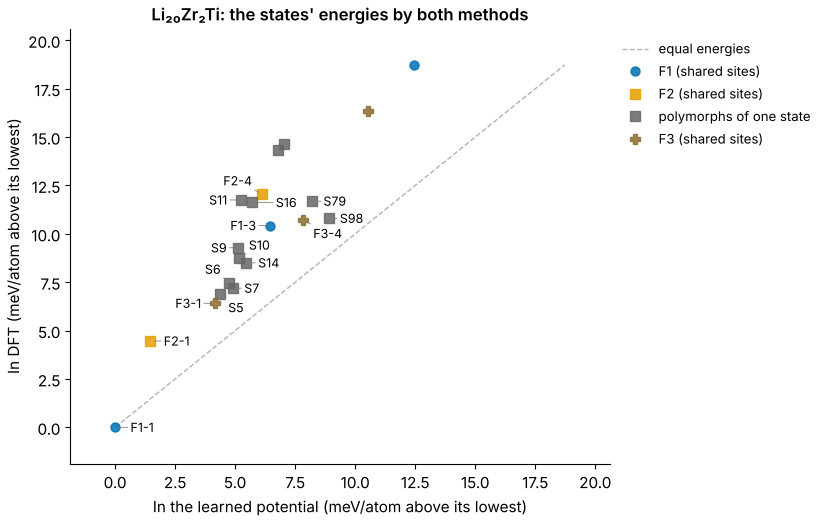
The static energies of the 20 states calculated in r²SCAN+rVV10 against the learned potential's, by polymorph. Both put F1-1 lowest. After a common shift the two differ by 2.0 meV/atom, as a root mean square.

## Each polymorph's properties

Each polymorph has its own properties, averaged over its own orderings and no others. An ordering's share is the potential's, for all the orderings that it stands for, times the Boltzmann factor of what DFT changes in the energy of its cell. Where one ordering's DFT energy is rough, its polymorph keeps the potential's shares, and DFT moves no weight. An error of 1 meV per atom in a large cell is several kT, so DFT's shares can fall on one ordering by chance, and the average under the potential's own shares follows in brackets. The spread is that over the orderings. The polymorphs' properties are for static structures, with no thermal expansion and no shift of the gap by vibrations.

Polymorph F1 at 100 K: F1-1 100%. That is 1.0 effective orderings, and the weights are the potential's.
volume: 20.73 Å³/atom
share that is metallic: 1.00
r²SCAN+rVV10 gap: 0.000 eV
density of states at the Fermi level: 0.547 per eV and atom

Polymorph F1 at 200 K: F1-1 100%. That is 1.0 effective orderings, and the weights are the potential's.
volume: 20.73 Å³/atom
share that is metallic: 1.00
r²SCAN+rVV10 gap: 0.000 eV
density of states at the Fermi level: 0.547 per eV and atom

Polymorph F1 at 300 K: F1-1 100%. That is 1.0 effective orderings, and DFT moved under 0.05% of the weight.
volume: 20.73 Å³/atom
share that is metallic: 1.00
r²SCAN+rVV10 gap: 0.000 eV
density of states at the Fermi level: 0.547 per eV and atom

Polymorph F1 at 450 K: F1-1 100%. That is 1.0 effective orderings, and DFT moved 0.4% of the weight.
volume: 20.73 Å³/atom, spread 0.00 (20.73)
share that is metallic: 1.00
r²SCAN+rVV10 gap: 0.000 eV
density of states at the Fermi level: 0.547 per eV and atom

Polymorph F1 at 600 K: F1-1 100%. That is 1.0 effective orderings, and DFT moved 2.4% of the weight.
volume: 20.73 Å³/atom, spread 0.00 (20.73)
share that is metallic: 1.00
r²SCAN+rVV10 gap: 0.000 eV
density of states at the Fermi level: 0.547 per eV and atom, spread 0.000 (0.547)

Polymorph F1 at 750 K: F1-1 100%. That is 1.0 effective orderings, and DFT moved 7.1% of the weight.
volume: 20.73 Å³/atom, spread 0.01 (20.72)
share that is metallic: 1.00
r²SCAN+rVV10 gap: 0.000 eV
density of states at the Fermi level: 0.547 per eV and atom, spread 0.001 (0.547)

Polymorph F1 at 900 K: F1-1 98%, F1-3 1.7%. That is 1.0 effective orderings, and DFT moved 13% of the weight.
volume: 20.73 Å³/atom, spread 0.02 (20.71)
share that is metallic: 1.00
r²SCAN+rVV10 gap: 0.000 eV
density of states at the Fermi level: 0.547 per eV and atom, spread 0.001 (0.548)

Polymorph F1 at 1050 K: F1-1 96%, F1-3 4.0%. That is 1.1 effective orderings, and DFT moved 20% of the weight.
volume: 20.73 Å³/atom, spread 0.03 (20.70)
share that is metallic: 1.00
r²SCAN+rVV10 gap: 0.000 eV
density of states at the Fermi level: 0.547 per eV and atom, spread 0.002 (0.549)

Polymorph F1 at 1200 K: F1-1 92%, F1-3 7.5%. That is 1.2 effective orderings, and DFT moved 25% of the weight.
volume: 20.72 Å³/atom, spread 0.04 (20.69)
share that is metallic: 1.00
r²SCAN+rVV10 gap: 0.000 eV
density of states at the Fermi level: 0.547 per eV and atom, spread 0.002 (0.549)

Polymorph F1 at 1500 K: F1-1 82%, F1-3 18%. That is 1.4 effective orderings, and DFT moved 29% of the weight.
volume: 20.71 Å³/atom, spread 0.05 (20.67)
share that is metallic: 1.00
r²SCAN+rVV10 gap: 0.000 eV
density of states at the Fermi level: 0.548 per eV and atom, spread 0.003 (0.551)

Polymorph F1 at 1800 K: F1-1 71%, F1-3 29%. That is 1.7 effective orderings, and DFT moved 28% of the weight.
volume: 20.69 Å³/atom, spread 0.06 (20.66)
share that is metallic: 1.00
r²SCAN+rVV10 gap: 0.000 eV
density of states at the Fermi level: 0.549 per eV and atom, spread 0.004 (0.552)

Polymorph F2 at 100 K: F2-1 100%. That is 1.0 effective orderings, and the weights are the potential's.
volume: 20.68 Å³/atom
share that is metallic: 1.00
r²SCAN+rVV10 gap: 0.000 eV
density of states at the Fermi level: 0.532 per eV and atom

Polymorph F2 at 200 K: F2-1 100%. That is 1.0 effective orderings, and DFT moved under 0.05% of the weight.
volume: 20.68 Å³/atom
share that is metallic: 1.00
r²SCAN+rVV10 gap: 0.000 eV
density of states at the Fermi level: 0.532 per eV and atom

Polymorph F2 at 300 K: F2-1 100%. That is 1.0 effective orderings, and DFT moved 0.3% of the weight.
volume: 20.68 Å³/atom, spread 0.00 (20.68)
share that is metallic: 1.00
r²SCAN+rVV10 gap: 0.000 eV
density of states at the Fermi level: 0.532 per eV and atom, spread 0.000 (0.532)

Polymorph F2 at 450 K: F2-1 100%. That is 1.0 effective orderings, and DFT moved 3.7% of the weight.
volume: 20.68 Å³/atom, spread 0.00 (20.68)
share that is metallic: 1.00
r²SCAN+rVV10 gap: 0.000 eV
density of states at the Fermi level: 0.532 per eV and atom, spread 0.001 (0.533)

Polymorph F2 at 600 K: F2-1 99%, F2-4 1.1%. That is 1.0 effective orderings, and DFT moved 12% of the weight.
volume: 20.68 Å³/atom, spread 0.01 (20.69)
share that is metallic: 1.00
r²SCAN+rVV10 gap: 0.000 eV
density of states at the Fermi level: 0.532 per eV and atom, spread 0.003 (0.536)

Polymorph F2 at 750 K: F2-1 96%, F2-4 4.0%. That is 1.1 effective orderings, and DFT moved 21% of the weight.
volume: 20.68 Å³/atom, spread 0.01 (20.70)
share that is metallic: 1.00
r²SCAN+rVV10 gap: 0.000 eV
density of states at the Fermi level: 0.533 per eV and atom, spread 0.006 (0.540)

Polymorph F2 at 900 K: F2-1 91%, F2-4 9.3%. That is 1.2 effective orderings, and DFT moved 27% of the weight.
volume: 20.69 Å³/atom, spread 0.01 (20.70)
share that is metallic: 1.00
r²SCAN+rVV10 gap: 0.000 eV
density of states at the Fermi level: 0.535 per eV and atom, spread 0.009 (0.543)

Polymorph F2 at 1050 K: F2-1 84%, F2-4 16%. That is 1.4 effective orderings, and DFT moved 30% of the weight.
volume: 20.69 Å³/atom, spread 0.02 (20.71)
share that is metallic: 1.00
r²SCAN+rVV10 gap: 0.000 eV
density of states at the Fermi level: 0.537 per eV and atom, spread 0.011 (0.546)

Polymorph F2 at 1200 K: F2-1 76%, F2-4 24%. That is 1.6 effective orderings, and DFT moved 30% of the weight.
volume: 20.69 Å³/atom, spread 0.02 (20.71)
share that is metallic: 1.00
r²SCAN+rVV10 gap: 0.000 eV
density of states at the Fermi level: 0.539 per eV and atom, spread 0.013 (0.549)

Polymorph F2 at 1500 K: F2-1 60%, F2-4 40%. That is 1.9 effective orderings, and DFT moved 25% of the weight.
volume: 20.70 Å³/atom, spread 0.02 (20.71)
share that is metallic: 1.00
r²SCAN+rVV10 gap: 0.000 eV
density of states at the Fermi level: 0.544 per eV and atom, spread 0.015 (0.552)

Polymorph F2 at 1800 K: F2-4 51%, F2-1 49%. That is 2.0 effective orderings, and DFT moved 20% of the weight.
volume: 20.71 Å³/atom, spread 0.02 (20.72)
share that is metallic: 1.00
r²SCAN+rVV10 gap: 0.000 eV
density of states at the Fermi level: 0.548 per eV and atom, spread 0.015 (0.554)

Polymorph F3 at 100 K: F3-1 100%. That is 1.0 effective orderings, and the weights are the potential's.
volume: 20.75 Å³/atom, spread 0.00 (20.75)
share that is metallic: 1.00
r²SCAN+rVV10 gap: 0.000 eV
density of states at the Fermi level: 0.522 per eV and atom

Polymorph F3 at 200 K: F3-1 100%. That is 1.0 effective orderings, and the weights are the potential's.
volume: 20.75 Å³/atom, spread 0.01 (20.75)
share that is metallic: 1.00
r²SCAN+rVV10 gap: 0.000 eV
density of states at the Fermi level: 0.522 per eV and atom, spread 0.000 (0.522)

Polymorph F3 at 300 K: F3-1 97%, F3-4 2.8%. That is 1.1 effective orderings, and the weights are the potential's.
volume: 20.75 Å³/atom, spread 0.03 (20.75)
share that is metallic: 1.00
r²SCAN+rVV10 gap: 0.000 eV
density of states at the Fermi level: 0.522 per eV and atom, spread 0.001 (0.522)

Polymorph F3 at 450 K: F3-1 88%, F3-4 12%. That is 1.3 effective orderings, and the weights are the potential's.
volume: 20.77 Å³/atom, spread 0.06 (20.77)
share that is metallic: 1.00
r²SCAN+rVV10 gap: 0.000 eV
density of states at the Fermi level: 0.522 per eV and atom, spread 0.002 (0.522)

Polymorph F3 at 600 K: F3-1 75%, F3-4 23%, F3-9 1.8%. That is 1.6 effective orderings, and the weights are the potential's.
volume: 20.79 Å³/atom, spread 0.08 (20.79)
share that is metallic: 1.00
r²SCAN+rVV10 gap: 0.000 eV
density of states at the Fermi level: 0.523 per eV and atom, spread 0.005 (0.523)

Polymorph F3 at 750 K: F3-1 63%, F3-4 32%, F3-9 4.6%. That is 2.0 effective orderings, and the weights are the potential's.
volume: 20.81 Å³/atom, spread 0.09 (20.81)
share that is metallic: 1.00
r²SCAN+rVV10 gap: 0.000 eV
density of states at the Fermi level: 0.524 per eV and atom, spread 0.007 (0.524)

Polymorph F3 at 900 K: F3-1 53%, F3-4 39%, F3-9 8.2%. That is 2.3 effective orderings, and the weights are the potential's.
volume: 20.82 Å³/atom, spread 0.09 (20.82)
share that is metallic: 1.00
r²SCAN+rVV10 gap: 0.000 eV
density of states at the Fermi level: 0.525 per eV and atom, spread 0.009 (0.525)

Polymorph F3 at 1050 K: F3-1 45%, F3-4 43%, F3-9 12%. That is 2.5 effective orderings, and the weights are the potential's.
volume: 20.82 Å³/atom, spread 0.10 (20.82)
share that is metallic: 1.00
r²SCAN+rVV10 gap: 0.000 eV
density of states at the Fermi level: 0.527 per eV and atom, spread 0.011 (0.527)

Polymorph F3 at 1200 K: F3-4 45%, F3-1 39%, F3-9 16%. That is 2.6 effective orderings, and the weights are the potential's.
volume: 20.82 Å³/atom, spread 0.10 (20.82)
share that is metallic: 1.00
r²SCAN+rVV10 gap: 0.000 eV
density of states at the Fermi level: 0.528 per eV and atom, spread 0.013 (0.528)

Polymorph F3 at 1500 K: F3-4 47%, F3-1 31%, F3-9 22%. That is 2.7 effective orderings, and the weights are the potential's.
volume: 20.82 Å³/atom, spread 0.10 (20.82)
share that is metallic: 1.00
r²SCAN+rVV10 gap: 0.000 eV
density of states at the Fermi level: 0.531 per eV and atom, spread 0.014 (0.531)

Polymorph F3 at 1800 K: F3-4 47%, F3-9 28%, F3-1 25%. That is 2.8 effective orderings, and the weights are the potential's.
volume: 20.82 Å³/atom, spread 0.10 (20.82)
share that is metallic: 1.00
r²SCAN+rVV10 gap: 0.000 eV
density of states at the Fermi level: 0.533 per eV and atom, spread 0.015 (0.533)

Polymorph S5, which is taken as one ordered structure:
volume: 20.84 Å³/atom
share that is metallic: 1.00
r²SCAN+rVV10 gap: 0.000 eV
density of states at the Fermi level: 0.529 per eV and atom

Polymorph S7, which is taken as one ordered structure:
volume: 20.70 Å³/atom
share that is metallic: 1.00
r²SCAN+rVV10 gap: 0.000 eV
density of states at the Fermi level: 0.553 per eV and atom

Polymorph S6, which is taken as one ordered structure:
volume: 20.86 Å³/atom
share that is metallic: 1.00
r²SCAN+rVV10 gap: 0.000 eV
density of states at the Fermi level: 0.494 per eV and atom

Polymorph S14, which is taken as one ordered structure:
volume: 20.88 Å³/atom
share that is metallic: 1.00
r²SCAN+rVV10 gap: 0.000 eV
density of states at the Fermi level: 0.506 per eV and atom

Polymorph S10, which is taken as one ordered structure:
volume: 20.85 Å³/atom
share that is metallic: 1.00
r²SCAN+rVV10 gap: 0.000 eV
density of states at the Fermi level: 0.546 per eV and atom

Polymorph S9, which is taken as one ordered structure:
volume: 20.63 Å³/atom
share that is metallic: 1.00
r²SCAN+rVV10 gap: 0.000 eV
density of states at the Fermi level: 0.542 per eV and atom

Polymorph S98, which is taken as one ordered structure:
volume: 20.66 Å³/atom
share that is metallic: 1.00
r²SCAN+rVV10 gap: 0.000 eV
density of states at the Fermi level: 0.520 per eV and atom

Polymorph S16, which is taken as one ordered structure:
volume: 20.76 Å³/atom
share that is metallic: 1.00
r²SCAN+rVV10 gap: 0.000 eV
density of states at the Fermi level: 0.548 per eV and atom

Polymorph S79, which is taken as one ordered structure:
volume: 21.01 Å³/atom
share that is metallic: 1.00
r²SCAN+rVV10 gap: 0.000 eV
density of states at the Fermi level: 0.532 per eV and atom

Polymorph S11, which is taken as one ordered structure:
volume: 20.90 Å³/atom
share that is metallic: 1.00
r²SCAN+rVV10 gap: 0.000 eV
density of states at the Fermi level: 0.565 per eV and atom

Polymorph S43, which is taken as one ordered structure:
volume: 20.45 Å³/atom
share that is metallic: 1.00
r²SCAN+rVV10 gap: 0.000 eV
density of states at the Fermi level: 0.613 per eV and atom

Polymorph S46, which is taken as one ordered structure:
volume: 20.77 Å³/atom
share that is metallic: 1.00
r²SCAN+rVV10 gap: 0.000 eV
density of states at the Fermi level: 0.595 per eV and atom

The average density of states at the Fermi level of polymorph F1 at 900 K, as each ordering's share times its value:
F1-1: 0.9834 × 0.547 = 0.5377
F1-3: 0.0166 × 0.555 = 0.0092
The sum is 0.5469 over shares of 1.0000, which gives 0.547 per eV and atom.

The average density of states at the Fermi level of polymorph F2 at 900 K, as each ordering's share times its value:
F2-1: 0.9066 × 0.532 = 0.4822
F2-4: 0.0934 × 0.563 = 0.0526
The sum is 0.5348 over shares of 1.0000, which gives 0.535 per eV and atom.

The average density of states at the Fermi level of polymorph F3 at 300 K, as each ordering's share times its value:
F3-1: 0.9721 × 0.522 = 0.5071
F3-4: 0.0278 × 0.524 = 0.0146
The sum is 0.5217 over shares of 0.9999, which gives 0.522 per eV and atom.

The average density of states at the Fermi level of polymorph F3 at 900 K, as each ordering's share times its value:
F3-1: 0.5291 × 0.522 = 0.2760
F3-4: 0.3888 × 0.524 = 0.2038
F3-9: 0.0821 × 0.557 = 0.0457
The sum is 0.5255 over shares of 1.0000, which gives 0.526 per eV and atom.

The mean density of states of polymorph F1 at 300 K, per eV and atom, every 0.2 eV from -8 eV, with each ordering's valence top or Fermi level at 0:
0.00 0.00 0.00 0.00 0.00 0.00 0.00 0.00 0.00 0.00 0.00 0.00 0.00 0.01 0.02 0.01 0.01 0.03 0.00 0.02 0.05 0.07 0.11 0.16 0.17 0.20 0.28 0.28 0.33 0.31 0.38 0.41 0.41 0.43 0.49 0.58 0.49 0.48 0.50 0.51 0.55 0.57 0.49 0.47 0.42 0.54 0.75 0.68 0.50 0.42 0.28 0.38 0.26 0.23 0.24 0.39 0.55 0.71 0.67

The mean density of states of polymorph F1 at 900 K, per eV and atom, every 0.2 eV from -8 eV, with each ordering's valence top or Fermi level at 0:
0.00 0.00 0.00 0.00 0.00 0.00 0.00 0.00 0.00 0.00 0.00 0.00 0.00 0.01 0.02 0.01 0.01 0.03 0.00 0.02 0.05 0.07 0.11 0.16 0.17 0.20 0.28 0.28 0.33 0.31 0.38 0.41 0.41 0.43 0.49 0.57 0.49 0.48 0.50 0.51 0.55 0.57 0.49 0.47 0.43 0.54 0.75 0.68 0.50 0.42 0.29 0.38 0.26 0.23 0.24 0.38 0.54 0.71

The mean density of states of polymorph F2 at 300 K, per eV and atom, every 0.2 eV from -8 eV, with each ordering's valence top or Fermi level at 0:
0.00 0.00 0.00 0.00 0.00 0.00 0.00 0.00 0.00 0.00 0.00 0.00 0.01 0.01 0.01 0.02 0.01 0.02 0.02 0.03 0.04 0.07 0.10 0.16 0.18 0.20 0.28 0.32 0.31 0.37 0.35 0.41 0.44 0.42 0.49 0.51 0.48 0.43 0.49 0.51 0.52 0.59 0.53 0.55 0.56 0.59 0.65 0.59 0.48 0.40 0.43 0.42 0.32 0.24 0.25 0.27 0.40 0.48 0.53

The mean density of states of polymorph F2 at 900 K, per eV and atom, every 0.2 eV from -8 eV, with each ordering's valence top or Fermi level at 0:
0.00 0.00 0.00 0.00 0.00 0.00 0.00 0.00 0.00 0.00 0.00 0.00 0.01 0.01 0.01 0.02 0.01 0.02 0.02 0.03 0.04 0.07 0.10 0.16 0.18 0.20 0.28 0.32 0.31 0.37 0.36 0.41 0.44 0.41 0.49 0.51 0.48 0.43 0.49 0.51 0.53 0.58 0.53 0.55 0.56 0.59 0.65 0.59 0.48 0.41 0.43 0.42 0.32 0.24 0.25 0.27 0.40 0.47 0.52

The mean density of states of polymorph F3 at 300 K, per eV and atom, every 0.2 eV from -8 eV, with each ordering's valence top or Fermi level at 0:
0.00 0.00 0.00 0.00 0.00 0.00 0.00 0.00 0.00 0.00 0.00 0.00 0.01 0.01 0.01 0.02 0.01 0.02 0.02 0.03 0.04 0.07 0.10 0.16 0.18 0.20 0.28 0.32 0.32 0.37 0.35 0.41 0.44 0.43 0.50 0.51 0.48 0.43 0.50 0.51 0.51 0.58 0.52 0.56 0.60 0.57 0.63 0.58 0.47 0.42 0.41 0.43 0.34 0.26 0.28 0.28 0.35 0.48 0.55

The mean density of states of polymorph F3 at 900 K, per eV and atom, every 0.2 eV from -8 eV, with each ordering's valence top or Fermi level at 0:
0.00 0.00 0.00 0.00 0.00 0.00 0.00 0.00 0.00 0.00 0.00 0.00 0.01 0.01 0.01 0.02 0.01 0.01 0.02 0.03 0.05 0.06 0.11 0.16 0.18 0.20 0.29 0.32 0.32 0.36 0.37 0.40 0.42 0.42 0.50 0.52 0.47 0.43 0.49 0.51 0.52 0.57 0.55 0.58 0.61 0.57 0.61 0.58 0.50 0.45 0.44 0.41 0.33 0.25 0.24 0.30 0.35 0.46 0.54

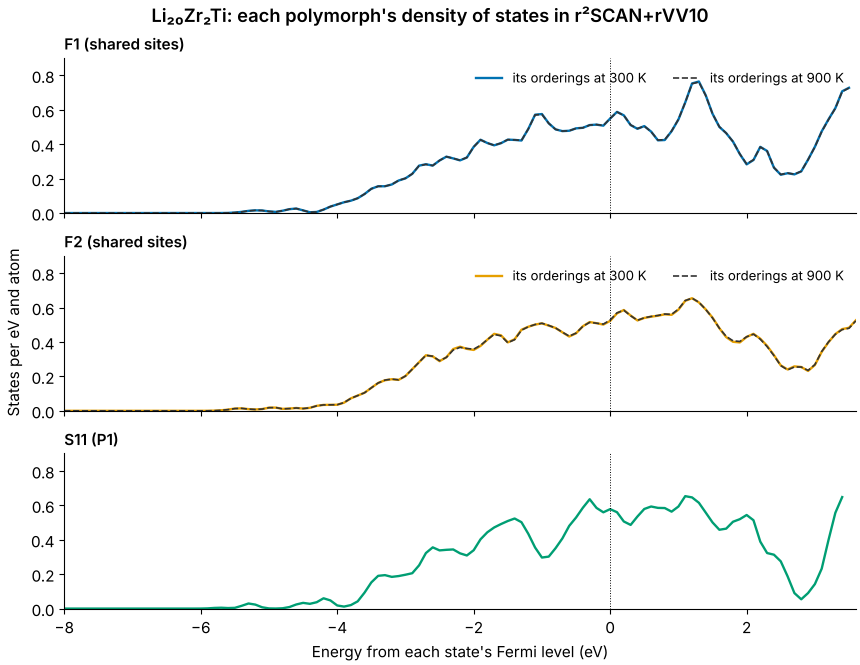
The density of states of F1, F2 and S11, the lowest 3 polymorphs in the potential at 300 K that have DFT. F1 and F2 are each averaged over its own static orderings, as weighted at 300 and 900 K. Each state's Fermi level is put at 0, and each is smeared by 0.1 eV.
